# Inelastic neutron scattering: MnSn4HN3, polymorph F2

The nominal charges in MnSn4HN3 are Mn +2, Sn +2, H -1 and N -3.

The phonons here are calculated in the learned interatomic potential that was used for the structure search.

A neutron that creates a phonon loses that phonon's energy, so the scattering at each momentum transfer Q maps the spectrum. For one mode of angular frequency ω and eigenvector e, the strength is |Σ b·exp(−Q·U·Q/2)·(Q·e)/√m|²·(n + 1)·ħ/(2ω). Σ runs over the primitive cell's N atoms, b is the natural element's coherent scattering length in pymatgen's table, U the atom's mean square displacement, m its mass and n the mode's occupation. The dynamical matrix is taken at Q with the atoms' positions in its phases, so e already holds the phase factor through which the atoms interfere. S(Q, E) is the sum of the strengths in an energy bin, averaged over the directions of Q, and divided by N and by the bin's width. Modes under 0.1 THz are left out.

Polymorph F2 is an ensemble of orderings. This covers ordering F2-1 (P1, 54 atoms) and ordering F2-8 (P1, 54 atoms), which stand for 88% and 12% of its weight at 300 K, each for itself and for any uncalculated orderings that are assigned to it.

## Ordering F2-1

The phonons are the learned potential's, from a supercell of 2592 atoms. In each of 40 shells of Q, 0.25 1/Å thick, 100 vectors were drawn at random. The table gives S(Q, E) in thousandths of fm² per meV and atom, averaged over ranges of Q in 1/Å. Empty rows are skipped. Below the optical modes the scattering comes from few of the vectors, and is the least sure. Warming fills the low modes, but its thermal factor also weakens every one-phonon line, so the warm spectrum can lie under the cold one at high energies.

| Energy (meV) | 20 K, Q 0 to 2 | 20 K, Q 2 to 4 | 20 K, Q 4 to 6 | 20 K, Q 6 to 8 | 20 K, Q 8 to 10 | 300 K, Q 2 to 10 |
| --- | --- | --- | --- | --- | --- | --- |
| 0.0 to 2.6 | 1.2 | 14.3 | 28.6 | 73.2 | 128.5 | 337.7 |
| 2.6 to 5.2 | 2.6 | 32.1 | 79.6 | 145.0 | 230.8 | 406.7 |
| 5.2 to 7.8 | 4.3 | 44.8 | 101.1 | 194.8 | 299.0 | 400.0 |
| 7.8 to 10.4 | 4.6 | 46.9 | 107.0 | 205.5 | 304.6 | 330.3 |
| 10.4 to 12.9 | 3.8 | 41.0 | 91.0 | 176.5 | 264.8 | 244.3 |
| 12.9 to 15.5 | 2.1 | 21.9 | 53.4 | 97.6 | 145.9 | 127.8 |
| 15.5 to 18.1 | 2.3 | 20.5 | 51.3 | 88.4 | 141.4 | 109.6 |
| 18.1 to 20.7 | 1.6 | 13.7 | 35.0 | 52.0 | 85.4 | 59.5 |
| 20.7 to 23.3 | 1.4 | 11.9 | 29.1 | 45.3 | 76.2 | 45.9 |
| 23.3 to 25.9 | 0.5 | 3.6 | 9.1 | 14.0 | 22.6 | 13.8 |
| 25.9 to 28.5 | 0.6 | 3.8 | 10.3 | 18.5 | 29.8 | 16.9 |
| 28.5 to 31.1 | 0.4 | 2.4 | 7.2 | 12.6 | 17.8 | 10.3 |
| 31.1 to 33.7 | 0.0 | 0.2 | 0.5 | 0.8 | 1.2 | 0.7 |
| 36.2 to 38.8 | 0.7 | 8.6 | 18.1 | 23.4 | 42.0 | 19.3 |
| 38.8 to 41.4 | 0.4 | 4.2 | 9.4 | 13.3 | 22.0 | 9.4 |
| 41.4 to 44.0 | 0.7 | 11.3 | 24.1 | 29.8 | 50.7 | 22.8 |
| 44.0 to 46.6 | 0.6 | 8.5 | 18.8 | 24.2 | 39.0 | 17.7 |
| 46.6 to 49.2 | 0.8 | 10.7 | 26.5 | 37.0 | 62.3 | 25.9 |
| 49.2 to 51.8 | 1.7 | 15.8 | 41.1 | 67.5 | 101.7 | 45.9 |
| 51.8 to 54.4 | 1.3 | 13.5 | 36.4 | 62.2 | 91.2 | 41.7 |
| 54.4 to 57.0 | 1.6 | 17.1 | 47.6 | 82.5 | 122.2 | 53.7 |
| 57.0 to 59.5 | 2.9 | 26.1 | 69.5 | 124.1 | 184.0 | 80.7 |
| 59.5 to 62.1 | 3.3 | 28.8 | 77.7 | 139.1 | 197.6 | 88.3 |
| 62.1 to 64.7 | 2.9 | 20.9 | 57.5 | 96.3 | 144.0 | 62.7 |
| 64.7 to 67.3 | 3.1 | 18.2 | 52.3 | 88.4 | 127.7 | 56.6 |
| 67.3 to 69.9 | 2.0 | 13.0 | 36.7 | 62.6 | 95.4 | 40.9 |
| 69.9 to 72.5 | 2.1 | 12.0 | 33.2 | 59.5 | 82.9 | 37.4 |
| 72.5 to 75.1 | 1.3 | 8.2 | 20.8 | 37.8 | 60.8 | 25.3 |
| 77.7 to 80.3 | 1.5 | 10.1 | 28.5 | 47.0 | 73.9 | 31.0 |
| 80.3 to 82.8 | 1.2 | 5.8 | 15.4 | 28.9 | 40.4 | 17.6 |
| 82.8 to 85.4 | 0.7 | 3.4 | 8.8 | 14.3 | 22.1 | 9.7 |
| 88.0 to 90.6 | 1.3 | 6.6 | 10.5 | 13.2 | 12.7 | 6.3 |
| 93.2 to 95.8 | 0.9 | 9.0 | 14.7 | 18.1 | 17.4 | 9.7 |
| 95.8 to 98.4 | 1.3 | 8.0 | 13.9 | 17.1 | 16.2 | 8.9 |
| 98.4 to 101.0 | 0.7 | 5.4 | 9.6 | 11.5 | 11.9 | 6.2 |
| 101.0 to 103.6 | 2.1 | 11.4 | 21.2 | 26.4 | 25.1 | 13.6 |
| 103.6 to 106.1 | 0.7 | 2.5 | 4.5 | 6.0 | 6.8 | 3.1 |
| 106.1 to 108.7 | 2.4 | 7.8 | 13.8 | 18.0 | 16.7 | 9.0 |
| 111.3 to 113.9 | 1.1 | 4.8 | 8.6 | 11.5 | 10.5 | 5.3 |
| 121.7 to 124.3 | 1.2 | 4.5 | 8.7 | 11.4 | 11.0 | 5.9 |
| 124.3 to 126.9 | 0.2 | 1.0 | 2.1 | 2.2 | 2.2 | 1.2 |
| 126.9 to 129.5 | 0.7 | 3.6 | 6.3 | 8.2 | 8.8 | 4.4 |
| 406.5 to 409.1 | 0.2 | 1.1 | 2.5 | 5.1 | 4.2 | 2.0 |
| 409.1 to 411.7 | 0.4 | 2.1 | 4.8 | 9.5 | 8.4 | 3.7 |
| 411.7 to 414.2 | 0.3 | 1.0 | 2.5 | 4.8 | 4.8 | 2.1 |
| 414.2 to 416.8 | 0.4 | 2.0 | 4.8 | 9.2 | 8.6 | 3.6 |

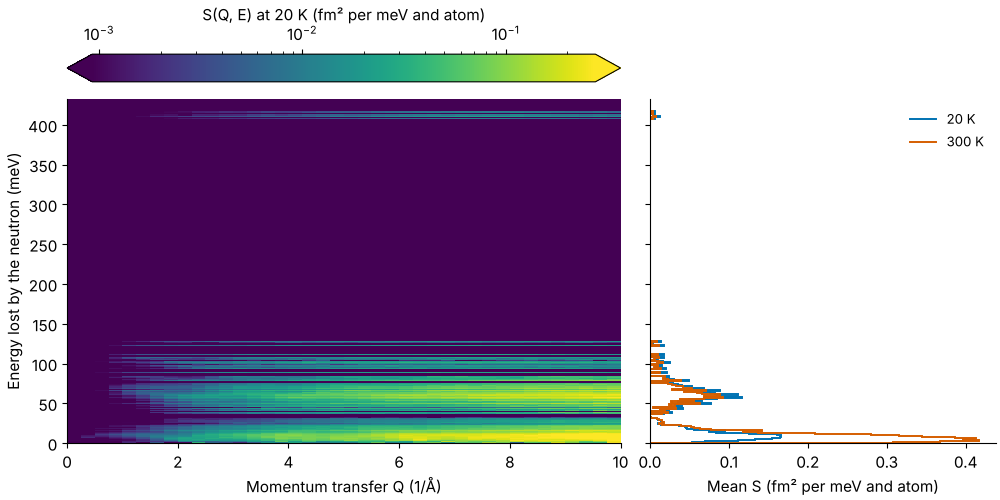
The coherent one-phonon scattering by a powder of ordering F2-1 at 20 K (left, on a logarithmic scale), and its mean over Q from 2 to 10 1/Å at two temperatures (right). The speckle comes from sampling 100 vectors in each shell of Q.

These are the peaks of the mean spectrum at 20 K. A peak is a bin, 1.29 meV wide, that stands over three combined standard errors above the dip between it and any higher one. The search starts after the first bin that lies wholly above 0.1 THz, and at most the ten highest are listed.

| Energy (meV) | THz | S (fm² per meV and atom) | Standard error of S over ten batches of directions |
| --- | --- | --- | --- |
| 9.7 | 2.35 | 0.1664 | ±0.0017 |
| 16.2 | 3.91 | 0.0956 | ±0.0006 |
| 43.4 | 10.49 | 0.0417 | ±0.0010 |
| 49.8 | 12.05 | 0.0770 | ±0.0015 |
| 53.7 | 12.99 | 0.0658 | ±0.0013 |
| 57.6 | 13.93 | 0.1164 | ±0.0007 |
| 61.5 | 14.87 | 0.1115 | ±0.0008 |
| 66.7 | 16.12 | 0.0888 | ±0.0012 |
| 69.3 | 16.75 | 0.0683 | ±0.0006 |
| 78.3 | 18.94 | 0.0496 | ±0.0008 |

## Ordering F2-8

The phonons are the learned potential's, from a supercell of 2268 atoms. In each of 40 shells of Q, 0.25 1/Å thick, 100 vectors were drawn at random. The table gives S(Q, E) in thousandths of fm² per meV and atom, averaged over ranges of Q in 1/Å. Empty rows are skipped. Below the optical modes the scattering comes from few of the vectors, and is the least sure. Warming fills the low modes, but its thermal factor also weakens every one-phonon line, so the warm spectrum can lie under the cold one at high energies.

| Energy (meV) | 20 K, Q 0 to 2 | 20 K, Q 2 to 4 | 20 K, Q 4 to 6 | 20 K, Q 6 to 8 | 20 K, Q 8 to 10 | 300 K, Q 2 to 10 |
| --- | --- | --- | --- | --- | --- | --- |
| 0.0 to 2.6 | 1.9 | 14.2 | 32.0 | 81.2 | 156.8 | 349.7 |
| 2.6 to 5.2 | 2.7 | 35.4 | 82.0 | 146.1 | 236.4 | 394.8 |
| 5.2 to 7.8 | 4.5 | 46.8 | 105.0 | 199.7 | 307.0 | 398.8 |
| 7.8 to 10.4 | 4.6 | 46.7 | 106.2 | 202.3 | 300.7 | 315.6 |
| 10.4 to 13.0 | 3.8 | 40.9 | 91.9 | 179.3 | 264.0 | 239.9 |
| 13.0 to 15.6 | 1.9 | 20.8 | 50.5 | 92.0 | 138.0 | 120.1 |
| 15.6 to 18.1 | 2.3 | 19.9 | 50.1 | 88.3 | 138.6 | 106.9 |
| 18.1 to 20.7 | 1.6 | 14.2 | 36.1 | 52.1 | 89.2 | 60.4 |
| 20.7 to 23.3 | 1.5 | 11.7 | 29.4 | 45.7 | 74.8 | 44.6 |
| 23.3 to 25.9 | 0.5 | 3.5 | 9.0 | 14.3 | 22.8 | 13.7 |
| 25.9 to 28.5 | 0.6 | 3.6 | 9.9 | 18.0 | 28.3 | 16.1 |
| 28.5 to 31.1 | 0.4 | 2.5 | 7.3 | 13.0 | 18.6 | 10.6 |
| 31.1 to 33.7 | 0.0 | 0.1 | 0.3 | 0.4 | 0.6 | 0.3 |
| 36.3 to 38.9 | 0.6 | 8.4 | 18.0 | 23.1 | 40.9 | 18.6 |
| 38.9 to 41.5 | 0.4 | 4.8 | 11.1 | 14.8 | 25.7 | 10.6 |
| 41.5 to 44.1 | 0.7 | 10.6 | 22.0 | 27.4 | 45.8 | 20.1 |
| 44.1 to 46.7 | 0.6 | 9.6 | 21.6 | 25.8 | 47.0 | 20.5 |
| 46.7 to 49.3 | 0.9 | 10.9 | 26.0 | 39.4 | 62.0 | 26.0 |
| 49.3 to 51.9 | 1.9 | 18.5 | 50.9 | 80.8 | 122.0 | 53.3 |
| 51.9 to 54.4 | 1.3 | 13.5 | 34.3 | 61.7 | 88.9 | 40.4 |
| 54.4 to 57.0 | 1.1 | 11.5 | 33.2 | 53.8 | 81.6 | 36.1 |
| 57.0 to 59.6 | 3.3 | 29.1 | 76.2 | 139.7 | 208.6 | 90.7 |
| 59.6 to 62.2 | 2.9 | 25.6 | 68.5 | 122.8 | 175.6 | 77.2 |
| 62.2 to 64.8 | 3.0 | 22.5 | 64.9 | 109.1 | 155.1 | 68.6 |
| 64.8 to 67.4 | 3.1 | 19.5 | 55.9 | 94.9 | 139.5 | 60.0 |
| 67.4 to 70.0 | 2.0 | 12.1 | 33.0 | 56.9 | 85.1 | 36.8 |
| 70.0 to 72.6 | 2.5 | 14.4 | 39.8 | 70.2 | 104.1 | 44.8 |
| 72.6 to 75.2 | 0.9 | 5.6 | 13.4 | 24.5 | 39.1 | 16.2 |
| 75.2 to 77.8 | 0.4 | 2.9 | 7.7 | 13.4 | 19.5 | 8.4 |
| 77.8 to 80.4 | 1.3 | 8.2 | 23.2 | 38.5 | 60.8 | 25.2 |
| 80.4 to 83.0 | 1.2 | 5.8 | 15.3 | 27.4 | 39.1 | 17.0 |
| 83.0 to 85.6 | 0.6 | 2.5 | 6.7 | 11.2 | 17.4 | 7.4 |
| 85.6 to 88.2 | 1.3 | 5.8 | 10.4 | 13.3 | 11.9 | 5.7 |
| 90.7 to 93.3 | 0.3 | 3.1 | 4.6 | 6.7 | 6.6 | 3.2 |
| 93.3 to 95.9 | 0.5 | 5.9 | 9.3 | 11.1 | 11.3 | 6.0 |
| 95.9 to 98.5 | 1.4 | 9.6 | 16.8 | 19.1 | 19.8 | 10.7 |
| 98.5 to 101.1 | 0.5 | 5.9 | 9.6 | 12.9 | 12.0 | 6.4 |
| 101.1 to 103.7 | 1.0 | 5.8 | 9.8 | 11.5 | 11.5 | 6.0 |
| 106.3 to 108.9 | 1.4 | 4.7 | 9.3 | 11.7 | 10.2 | 5.6 |
| 108.9 to 111.5 | 3.2 | 9.3 | 17.9 | 22.7 | 21.5 | 11.1 |
| 111.5 to 114.1 | 1.2 | 5.3 | 9.0 | 11.1 | 10.7 | 5.4 |
| 116.7 to 119.3 | 1.0 | 4.8 | 8.3 | 11.5 | 11.3 | 5.9 |
| 124.4 to 127.0 | 0.7 | 3.5 | 7.0 | 9.5 | 9.2 | 4.6 |
| 127.0 to 129.6 | 0.1 | 0.6 | 1.3 | 1.3 | 1.5 | 0.8 |
| 407.1 to 409.6 | 0.2 | 1.0 | 2.5 | 5.1 | 4.2 | 2.0 |
| 409.6 to 412.2 | 0.6 | 2.9 | 7.1 | 13.9 | 12.7 | 5.5 |
| 412.2 to 414.8 | 0.3 | 1.1 | 2.7 | 4.8 | 4.8 | 2.0 |
| 414.8 to 417.4 | 0.2 | 1.0 | 2.3 | 4.7 | 3.9 | 1.6 |

These are the peaks of the mean spectrum at 20 K. A peak is a bin, 1.30 meV wide, that stands over three combined standard errors above the dip between it and any higher one. The search starts after the first bin that lies wholly above 0.1 THz, and at most the ten highest are listed.

| Energy (meV) | THz | S (fm² per meV and atom) | Standard error of S over ten batches of directions |
| --- | --- | --- | --- |
| 7.1 | 1.72 | 0.1670 | ±0.0016 |
| 16.2 | 3.92 | 0.0976 | ±0.0004 |
| 21.4 | 5.17 | 0.0497 | ±0.0007 |
| 49.9 | 12.07 | 0.0687 | ±0.0010 |
| 53.8 | 13.01 | 0.0930 | ±0.0012 |
| 57.7 | 13.95 | 0.1463 | ±0.0016 |
| 61.6 | 14.89 | 0.1028 | ±0.0008 |
| 64.2 | 15.52 | 0.0992 | ±0.0014 |
| 66.8 | 16.14 | 0.0957 | ±0.0011 |
| 70.7 | 17.08 | 0.0688 | ±0.0007 |

## Limits

As a test, six supercells were drawn from the harmonic phonons' own distribution of displacements, with zero-point motion. This is the rms force that the harmonic constants miss in them, as a share of the whole, at the first of 100, 300 and 600 K where it passes 40%. The test's supercell is smaller than the phonons', and has harmonic constants of its own. A large share need not shift an element's mean frequency much.

| T (K) | All atoms of ordering F2-1 | H | N | Mn | Sn |
| --- | --- | --- | --- | --- | --- |
| 100 | 40% | 44% | 40% | 20% | 20% |
| 600 | 43% | 48% | 43% | 30% | 37% |

| T (K) | All atoms of ordering F2-8 | H | N | Mn | Sn |
| --- | --- | --- | --- | --- | --- |
| 100 | 38% | 42% | 38% | 19% | 21% |
| 600 | 40% | 46% | 40% | 33% | 34% |

The bars cover the sampling alone. Incoherent scattering, absorption, scattering by several phonons and the modes' widths are left out, as is which Q and E an instrument can reach. With the force constants interpolated between the supercell's own wave vectors, ordering F2-1 has imaginary modes down to 1.39i THz, which are left out of any sum that meets them. At q = (−2/5, −1/10, −1/10) in the conventional cell's reciprocal axes, interpolation gives 1.39i THz, and a supercell that holds that wave vector gives 1.40i THz. So the structure may distort when cold, and values that hang on the lowest modes are unsure. With the force constants interpolated between the supercell's own wave vectors, ordering F2-8 has imaginary modes down to 1.35i THz, which are left out of any sum that meets them. At q = (1/3, 1/6, −1/3) in the conventional cell's reciprocal axes, interpolation gives 1.35i THz, and a supercell that holds that wave vector gives 1.34i THz. So the structure may distort when cold, and values that hang on the lowest modes are unsure. In ordering F2-1 43% of the rms force at 600 K isn't harmonic, so its values at that temperature and above are rough. For H in ordering F2-1 44% of the rms force isn't harmonic at 100 K, so that element's motion is rough from there. In ordering F2-8 40% of the rms force at 600 K isn't harmonic, so its values at that temperature and above are rough. For H in ordering F2-8 42% of the rms force isn't harmonic at 100 K, so that element's motion is rough from there. No separate long-range electric term is added to the phonons, so the splitting of longitudinal from transverse optical modes is missing at Γ and rough near it. The potential has no spins, and magnetic scattering is left out. Ordinary hydrogen scatters mostly incoherently, so a measured spectrum would follow its own motion instead.
